# Isotope shifts of the vibrations: MnAsTe4F, polymorph S1

The nominal charges in MnAsTe4F are Mn +4, As +5, Te -2 and F -1.

The modes are from r²SCAN+rVV10 with a Hubbard U of 2.99 eV on Mn, in our DFT code. The log of the vibrations tells of the spins and the U.

Changing an isotope changes the masses and leaves the force constants alone, so the shifts show which atoms each line belongs to. The dynamical matrix was built again from the force constants that were calculated for the vibrations at Γ, with each of the elements below in turn given another mass, and modes were paired by the overlap of their eigenvectors. A star marks a pair whose squared overlap is under 0.7, where the new mass mixes neighbouring modes and the shift means little. The masses are physical constants.

| Element | Usual mass (amu) | Substituted mass (amu) |
| --- | --- | --- |
| Te | 127.600 | 129.906 |

| cm⁻¹ | Symmetry | Te's share (%), and shift with ¹³⁰Te (cm⁻¹) |
| --- | --- | --- |
| 32.8 | Ag | 81, -0.24 |
| 35.4 | Bg | 94, -0.30 |
| 35.7 | Bu | 70, -0.22 |
| 45.5 | Ag | 93, -0.38 |
| 46.1 | Au | 81, -0.33 |
| 46.8 | Au | 22, -0.09 |
| 52.5 | Ag | 77, -0.36 |
| 55.5 | Bg | 68, -0.34 |
| 61.1 | Bu | 75, -0.41 |
| 74.4 | Bu | 38, -0.26 |
| 77.4 | Bg | 92, -0.64 |
| 80.1 | Au | 85, -0.61 |
| 81.1 | Ag | 85, -0.62 |
| 85.6 | Ag | 96, -0.74 |
| 89.3 | Ag | 88, -0.70 |
| 90.2 | Bu | 94, -0.76 |
| 92.2 | Bu | 78, -0.64 |
| 106.8 | Bg | 90, -0.86 |
| 107.8 | Au | 100, -0.96 |
| 113.3 | Bg | 51, -0.51 |
| 113.6 | Ag | 6, -0.07 |
| 119.1 | Bu | 93, -0.99 |
| 121.6 | Ag | 95, -1.03 |
| 138.4 | Bg | 5, -0.06 |
| 143.9 | Bu | 59, -0.77 |
| 148.5 | Ag | 87, -1.16 |
| 159.0 | Au | 34, -0.48 |
| 159.7 | Bu | 49, -0.69 |
| 167.2 | Ag | 27, -0.40 |
| 179.9 | Bu | 23, -0.36 |
| 184.0 | Ag | 27, -0.45 |
| 190.0 | Bu | 32, -0.54 |
| 192.9 | Ag | 28, -0.47 |
| 201.8 | Bu | 31, -0.55 |
| 202.7 | Ag | 9, -0.16 |
| 300.5 | Bu | 3, -0.07 |
| 315.2 | Au | 0, 0.00 |
| 325.2 | Ag | 1, -0.01 |
| 419.7 | Bg | 0, 0.00 |

For a small change of mass, or a mode that the element dominates, and unless the mode mixes with a near one of its own symmetry, a shift is close to ω[√(1 − s(1 − m/m′)) − 1], where m and m′ are the two masses and s is the element's share of the kinetic energy. That is exact for a diatomic molecule, and for any mode to first order in the change of mass. For the mode at 149 cm⁻¹ (Ag) with ¹³⁰Te that is 148.5 × [√(1 − 0.873 × 0.0178) − 1] = -1.16 cm⁻¹, against -1.16 from the whole matrix. The shifts are harmonic, and leave out the change of volume and the disorder of a mixture of isotopes.

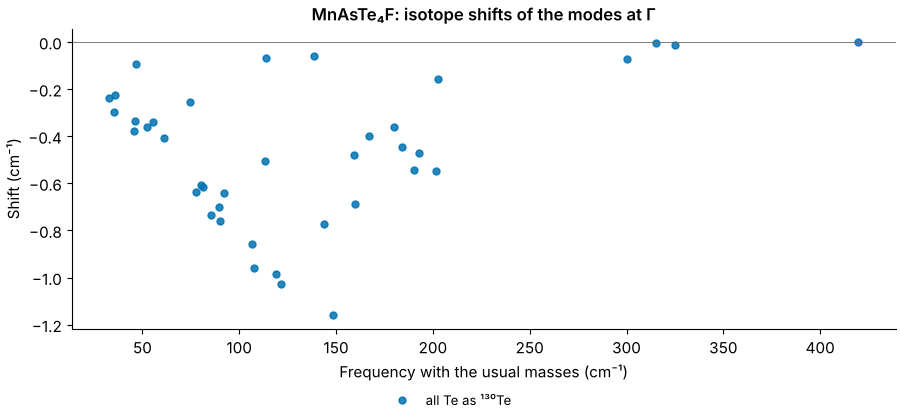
How far each real mode at Γ of polymorph S1 of MnAsTe4F moves when all atoms of one element are given another isotope's mass.
